# The electronic properties of each polymorph of Li4Fe2SnBr14

The nominal charges in Li4Fe2SnBr14 are Li +1, Fe +3, Sn +4 and Br -1. A search with a learned interatomic potential found its low states, of which a few were chosen to stand for the rest. The states were relaxed in DFT (VASP 6.6.1, r²SCAN+rVV10, PAW, a cutoff of 600 eV, no spin-orbit coupling and no U), keeping their symmetry. They were picked by the potential's energies, as the lowest states of the close polymorphs and of some unlike ones, with samples of the orderings, so some low states are left out. The relaxations used a coarser k-mesh than the final energies and bands. Spins started parallel, so other magnetic orders weren't tried here. A structure is given by its space group, its conventional cell in Å and degrees, and one atom of each site, with its Wyckoff position and fractional coordinates. Wave vectors and meshes refer to the primitive cell that was calculated, which isn't always the one printed. An atom's neighbours are those within 1.2 times the distance of its nearest, with each distance scaled by the two atoms' covalent radii, and any within the sum of those radii.

The states, with their space group (at a looser tolerance than in the listed structures), their energy in meV per atom above the lowest in DFT and in the learned potential, their volume in Å³/atom, and their r²SCAN+rVV10 gap in eV:
S1 (one ordering of polymorph F1), P-1: 0.0, 0.0, 25.73, 1.24, spin-polarised
F1-1 (one ordering of polymorph F1), P-1: 0.0, 0.0, 25.70, 1.24, spin-polarised
F2-1 (one ordering of polymorph F2), P-1: +0.4, +0.4, 25.79, 1.19, spin-polarised
S90 (an ordered state), P-1: +0.6, +7.2, 27.04, 1.57, spin-polarised
S20 (an ordered state), P-1: +0.8, +0.8, 25.88, 1.13, spin-polarised
S18 (one ordering of polymorph F3), C2/m: +0.8, +0.7, 25.95, 1.16, spin-polarised
F3-1 (one ordering of polymorph F3), C2/m: +0.8, +0.7, 25.95, 1.16, spin-polarised
S27 (an ordered state), P-1: +0.9, +0.9, 25.77, 1.22, spin-polarised
S72 (an ordered state), P-1: +5.5, +5.1, 26.27, 1.21, spin-polarised
S212 (an ordered state), P-1: +6.8, +12.2, 27.81, 1.54, spin-polarised
F2-2 (an ordering of polymorph F2), P1: +7.1, +7.8, 25.78, 1.10, spin-polarised
S111 (an ordered state), P1: +7.6, +8.3, 25.76, 1.19, spin-polarised
F1-3 (an ordering of polymorph F1), P1: +7.8, +9.3, 25.75, 1.08, spin-polarised
S100 (an ordered state), P1: +8.1, +7.9, 25.92, 0.91, spin-polarised
S270 (an ordered state), P1: +8.8, +14.5, 27.31, 1.53, spin-polarised
S439 (an ordered state), P1: +9.1, +18.1, 25.93, 1.16, spin-polarised
S271 (an ordered state), P-1: +9.9, +14.6, 28.19, 1.62, spin-polarised
S184 (an ordered state), P1: +10.7, +11.5, 27.72, 0.91, spin-polarised
S327 (an ordered state), P-1: +10.8, +15.4, 28.35, 1.61, spin-polarised
S178 (an ordered state, assigned to no polymorph), P1: +10.8, +11.4, 25.82, 1.18, spin-polarised
S328 (an ordered state of polymorph S327), P-1: +10.9, +15.4, 28.33, 1.59, spin-polarised
F3-2 (an ordering of polymorph F3), P1: +12.9, +13.8, 25.97, 0.76, spin-polarised
S481 (an ordered state), P1: +13.8, +19.2, 27.80, 1.35, spin-polarised
S1226 (an ordered state), P1: +44.7, +37.1, 30.54, 1.26, spin-polarised
S1407 (an ordered state), P1: +48.3, +41.2, 31.22, 1.35, spin-polarised
S1497 (an ordered state), P1: +49.5, +44.3, 30.83, 1.64, spin-polarised
F1-SQS (a special quasirandom structure of polymorph F1), P1: +85.0, +91.7, 26.57, 0.22, spin-polarised

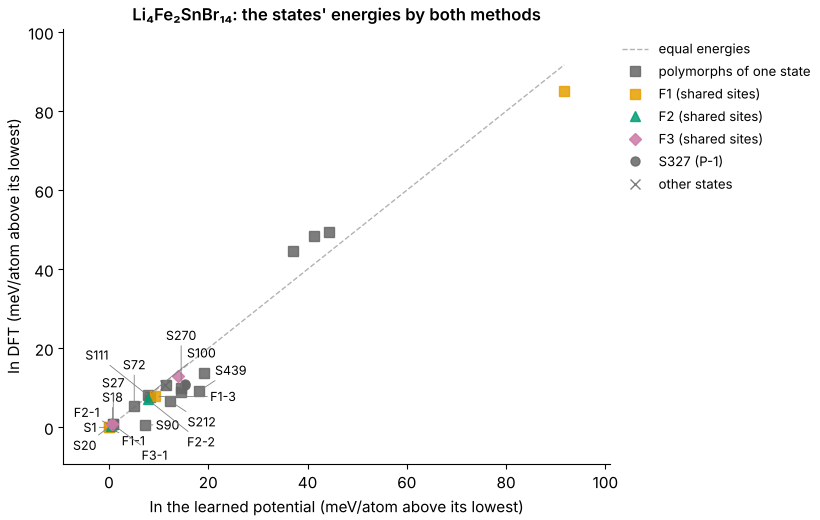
The static energies of the 27 states relaxed in r²SCAN+rVV10 against the learned potential's, by polymorph. Both put S1 lowest. After a common shift the two differ by 3.9 meV/atom, as a root mean square.

## Each polymorph's properties

Each polymorph has its own properties, averaged over its own orderings and no others. An ordering's share is the potential's, for all the orderings that it stands for, times the Boltzmann factor of what DFT changes in the energy of its cell. Where one ordering's DFT energy is rough, its polymorph keeps the potential's shares, and DFT moves no weight. An error of 1 meV per atom in a large cell is several kT, so DFT's shares can fall on one ordering by chance, and the average under the potential's own shares follows in brackets. The spread is that over the orderings. The polymorphs' properties are for static structures, with no thermal expansion and no shift of the gap by vibrations.

Polymorph F1 at 100 K: F1-1 100%. That is 1.0 effective orderings, and the weights are the potential's.
volume: 25.70 Å³/atom
r²SCAN+rVV10 gap: 1.244 eV
r²SCAN+rVV10 direct gap: 1.399 eV
net moment: 0.476 μB/atom
mean inverse hole mass: 0.43 per electron mass
mean inverse electron mass: 0.22 per electron mass

Polymorph F1 at 200 K: F1-1 100%. That is 1.0 effective orderings, and the weights are the potential's.
volume: 25.70 Å³/atom
r²SCAN+rVV10 gap: 1.244 eV
r²SCAN+rVV10 direct gap: 1.399 eV
net moment: 0.476 μB/atom
mean inverse hole mass: 0.43 per electron mass, spread 0.00 (0.43)
mean inverse electron mass: 0.22 per electron mass

Polymorph F1 at 300 K: F1-1 100%. That is 1.0 effective orderings, and the weights are the potential's.
volume: 25.70 Å³/atom, spread 0.00 (25.70)
r²SCAN+rVV10 gap: 1.244 eV, spread 0.001 (1.244)
r²SCAN+rVV10 direct gap: 1.399 eV, spread 0.000 (1.399)
net moment: 0.476 μB/atom
mean inverse hole mass: 0.43 per electron mass, spread 0.00 (0.43)
mean inverse electron mass: 0.22 per electron mass, spread 0.00 (0.22)

Polymorph F1 at 450 K: F1-1 100%. That is 1.0 effective orderings, and DFT moved 0.1% of the weight.
volume: 25.70 Å³/atom, spread 0.00 (25.70)
r²SCAN+rVV10 gap: 1.243 eV, spread 0.007 (1.243)
r²SCAN+rVV10 direct gap: 1.398 eV, spread 0.003 (1.399)
net moment: 0.476 μB/atom
mean inverse hole mass: 0.43 per electron mass, spread 0.01 (0.43)
mean inverse electron mass: 0.22 per electron mass, spread 0.01 (0.22)

Polymorph F1 at 600 K: F1-1 99%, F1-3 1.5%. That is 1.0 effective orderings, and DFT moved 1.0% of the weight.
volume: 25.70 Å³/atom, spread 0.01 (25.70)
r²SCAN+rVV10 gap: 1.241 eV, spread 0.020 (1.243)
r²SCAN+rVV10 direct gap: 1.397 eV, spread 0.009 (1.398)
net moment: 0.476 μB/atom
mean inverse hole mass: 0.42 per electron mass, spread 0.03 (0.43)
mean inverse electron mass: 0.22 per electron mass, spread 0.02 (0.22)

Polymorph F1 at 750 K: F1-1 94%, F1-3 5.6%. That is 1.1 effective orderings, and DFT moved 3.4% of the weight.
volume: 25.71 Å³/atom, spread 0.01 (25.70)
r²SCAN+rVV10 gap: 1.234 eV, spread 0.038 (1.240)
r²SCAN+rVV10 direct gap: 1.394 eV, spread 0.018 (1.397)
net moment: 0.476 μB/atom
mean inverse hole mass: 0.41 per electron mass, spread 0.06 (0.42)
mean inverse electron mass: 0.21 per electron mass, spread 0.04 (0.22)

Polymorph F1 at 900 K: F1-1 86%, F1-3 14%. That is 1.3 effective orderings, and DFT moved 7.0% of the weight.
volume: 25.71 Å³/atom, spread 0.01 (25.71)
r²SCAN+rVV10 gap: 1.221 eV, spread 0.056 (1.233)
r²SCAN+rVV10 direct gap: 1.388 eV, spread 0.027 (1.393)
net moment: 0.476 μB/atom
mean inverse hole mass: 0.39 per electron mass, spread 0.09 (0.41)
mean inverse electron mass: 0.20 per electron mass, spread 0.06 (0.21)

Polymorph F1 at 1050 K: F1-1 75%, F1-3 25%. That is 1.6 effective orderings, and DFT moved 10% of the weight.
volume: 25.71 Å³/atom, spread 0.02 (25.71)
r²SCAN+rVV10 gap: 1.203 eV, spread 0.071 (1.220)
r²SCAN+rVV10 direct gap: 1.379 eV, spread 0.034 (1.387)
net moment: 0.476 μB/atom
mean inverse hole mass: 0.36 per electron mass, spread 0.11 (0.39)
mean inverse electron mass: 0.18 per electron mass, spread 0.08 (0.20)

Polymorph F1 at 1200 K: F1-1 63%, F1-3 37%. That is 1.9 effective orderings, and DFT moved 12% of the weight.
volume: 25.72 Å³/atom, spread 0.02 (25.71)
r²SCAN+rVV10 gap: 1.183 eV, spread 0.079 (1.204)
r²SCAN+rVV10 direct gap: 1.369 eV, spread 0.038 (1.379)
net moment: 0.476 μB/atom
mean inverse hole mass: 0.33 per electron mass, spread 0.13 (0.36)
mean inverse electron mass: 0.16 per electron mass, spread 0.08 (0.18)

Polymorph F1 at 1500 K: F1-3 58%, F1-1 42%. That is 1.9 effective orderings, and DFT moved 12% of the weight.
volume: 25.73 Å³/atom, spread 0.02 (25.72)
r²SCAN+rVV10 gap: 1.148 eV, spread 0.081 (1.167)
r²SCAN+rVV10 direct gap: 1.353 eV, spread 0.039 (1.362)
net moment: 0.476 μB/atom
mean inverse hole mass: 0.27 per electron mass, spread 0.13 (0.30)
mean inverse electron mass: 0.12 per electron mass, spread 0.09 (0.14)

Polymorph F1 at 1800 K: F1-3 73%, F1-1 27%. That is 1.6 effective orderings, and DFT moved 8.5% of the weight.
volume: 25.73 Å³/atom, spread 0.02 (25.73)
r²SCAN+rVV10 gap: 1.124 eV, spread 0.073 (1.138)
r²SCAN+rVV10 direct gap: 1.341 eV, spread 0.035 (1.348)
net moment: 0.476 μB/atom
mean inverse hole mass: 0.24 per electron mass, spread 0.12 (0.26)
mean inverse electron mass: 0.09 per electron mass, spread 0.08 (0.11)

Polymorph F2 at 100 K: F2-1 100%. That is 1.0 effective orderings, and the weights are the potential's.
volume: 25.79 Å³/atom
r²SCAN+rVV10 gap: 1.194 eV
r²SCAN+rVV10 direct gap: 1.395 eV
net moment: 0.476 μB/atom
mean inverse hole mass: 0.42 per electron mass
mean inverse electron mass: 0.24 per electron mass

Polymorph F2 at 200 K: F2-1 100%. That is 1.0 effective orderings, and the weights are the potential's.
volume: 25.79 Å³/atom
r²SCAN+rVV10 gap: 1.194 eV, spread 0.000 (1.194)
r²SCAN+rVV10 direct gap: 1.395 eV
net moment: 0.476 μB/atom
mean inverse hole mass: 0.42 per electron mass, spread 0.00 (0.42)
mean inverse electron mass: 0.24 per electron mass, spread 0.00 (0.24)

Polymorph F2 at 300 K: F2-1 100%. That is 1.0 effective orderings, and the weights are the potential's.
volume: 25.79 Å³/atom, spread 0.00 (25.79)
r²SCAN+rVV10 gap: 1.194 eV, spread 0.001 (1.194)
r²SCAN+rVV10 direct gap: 1.395 eV, spread 0.001 (1.395)
net moment: 0.476 μB/atom
mean inverse hole mass: 0.42 per electron mass, spread 0.00 (0.42)
mean inverse electron mass: 0.24 per electron mass, spread 0.00 (0.24)

Polymorph F2 at 450 K: F2-1 100%. That is 1.0 effective orderings, and DFT moved 0.1% of the weight.
volume: 25.79 Å³/atom, spread 0.00 (25.79)
r²SCAN+rVV10 gap: 1.193 eV, spread 0.005 (1.193)
r²SCAN+rVV10 direct gap: 1.395 eV, spread 0.004 (1.395)
net moment: 0.476 μB/atom
mean inverse hole mass: 0.42 per electron mass, spread 0.02 (0.42)
mean inverse electron mass: 0.24 per electron mass, spread 0.01 (0.24)

Polymorph F2 at 600 K: F2-1 98%, F2-2 1.8%. That is 1.0 effective orderings, and DFT moved 0.8% of the weight.
volume: 25.79 Å³/atom, spread 0.00 (25.79)
r²SCAN+rVV10 gap: 1.192 eV, spread 0.013 (1.193)
r²SCAN+rVV10 direct gap: 1.394 eV, spread 0.011 (1.395)
net moment: 0.476 μB/atom
mean inverse hole mass: 0.41 per electron mass, spread 0.05 (0.42)
mean inverse electron mass: 0.24 per electron mass, spread 0.03 (0.24)

Polymorph F2 at 750 K: F2-1 95%, F2-2 5.3%. That is 1.1 effective orderings, and DFT moved 1.9% of the weight.
volume: 25.79 Å³/atom, spread 0.00 (25.79)
r²SCAN+rVV10 gap: 1.188 eV, spread 0.022 (1.190)
r²SCAN+rVV10 direct gap: 1.391 eV, spread 0.019 (1.393)
net moment: 0.476 μB/atom
mean inverse hole mass: 0.40 per electron mass, spread 0.08 (0.41)
mean inverse electron mass: 0.23 per electron mass, spread 0.04 (0.23)

Polymorph F2 at 900 K: F2-1 89%, F2-2 11%. That is 1.2 effective orderings, and DFT moved 3.3% of the weight.
volume: 25.79 Å³/atom, spread 0.00 (25.79)
r²SCAN+rVV10 gap: 1.183 eV, spread 0.030 (1.186)
r²SCAN+rVV10 direct gap: 1.386 eV, spread 0.026 (1.389)
net moment: 0.476 μB/atom
mean inverse hole mass: 0.38 per electron mass, spread 0.11 (0.39)
mean inverse electron mass: 0.22 per electron mass, spread 0.06 (0.23)

Polymorph F2 at 1050 K: F2-1 82%, F2-2 18%. That is 1.4 effective orderings, and DFT moved 4.5% of the weight.
volume: 25.79 Å³/atom, spread 0.00 (25.79)
r²SCAN+rVV10 gap: 1.176 eV, spread 0.037 (1.181)
r²SCAN+rVV10 direct gap: 1.381 eV, spread 0.032 (1.384)
net moment: 0.476 μB/atom
mean inverse hole mass: 0.36 per electron mass, spread 0.13 (0.37)
mean inverse electron mass: 0.21 per electron mass, spread 0.07 (0.22)

Polymorph F2 at 1200 K: F2-1 75%, F2-2 25%. That is 1.6 effective orderings, and DFT moved 5.2% of the weight.
volume: 25.79 Å³/atom, spread 0.00 (25.79)
r²SCAN+rVV10 gap: 1.169 eV, spread 0.042 (1.174)
r²SCAN+rVV10 direct gap: 1.374 eV, spread 0.036 (1.379)
net moment: 0.476 μB/atom
mean inverse hole mass: 0.33 per electron mass, spread 0.15 (0.35)
mean inverse electron mass: 0.19 per electron mass, spread 0.08 (0.20)

Polymorph F2 at 1500 K: F2-1 60%, F2-2 40%. That is 1.9 effective orderings, and DFT moved 5.6% of the weight.
volume: 25.79 Å³/atom, spread 0.00 (25.79)
r²SCAN+rVV10 gap: 1.155 eV, spread 0.047 (1.161)
r²SCAN+rVV10 direct gap: 1.363 eV, spread 0.041 (1.367)
net moment: 0.476 μB/atom
mean inverse hole mass: 0.28 per electron mass, spread 0.17 (0.30)
mean inverse electron mass: 0.16 per electron mass, spread 0.10 (0.18)

Polymorph F2 at 1800 K: F2-2 52%, F2-1 48%. That is 2.0 effective orderings, and DFT moved 5.0% of the weight.
volume: 25.79 Å³/atom, spread 0.00 (25.79)
r²SCAN+rVV10 gap: 1.144 eV, spread 0.048 (1.149)
r²SCAN+rVV10 direct gap: 1.353 eV, spread 0.042 (1.357)
net moment: 0.476 μB/atom
mean inverse hole mass: 0.24 per electron mass, spread 0.18 (0.26)
mean inverse electron mass: 0.14 per electron mass, spread 0.10 (0.15)

Polymorph S90, which is taken as one ordered structure:
volume: 27.04 Å³/atom
r²SCAN+rVV10 gap: 1.566 eV
r²SCAN+rVV10 direct gap: 1.907 eV
net moment: 0.476 μB/atom
mean inverse hole mass: 0.68 per electron mass
mean inverse electron mass: 0.16 per electron mass

Polymorph S20, which is taken as one ordered structure:
volume: 25.88 Å³/atom
r²SCAN+rVV10 gap: 1.133 eV
r²SCAN+rVV10 direct gap: 1.388 eV
net moment: 0.476 μB/atom
mean inverse hole mass: 0.67 per electron mass
mean inverse electron mass: 0.24 per electron mass

Polymorph F3 at 100 K: S18 100%. That is 1.0 effective orderings, and the weights are the potential's.
volume: 25.95 Å³/atom
r²SCAN+rVV10 gap: 1.156 eV
r²SCAN+rVV10 direct gap: 1.385 eV
net moment: 0.476 μB/atom
mean inverse hole mass: 0.61 per electron mass
mean inverse electron mass: 0.24 per electron mass

Polymorph F3 at 200 K: S18 100%. That is 1.0 effective orderings, and the weights are the potential's.
volume: 25.95 Å³/atom
r²SCAN+rVV10 gap: 1.156 eV
r²SCAN+rVV10 direct gap: 1.385 eV
net moment: 0.476 μB/atom
mean inverse hole mass: 0.61 per electron mass
mean inverse electron mass: 0.24 per electron mass

Polymorph F3 at 300 K: S18 100%. That is 1.0 effective orderings, and the weights are the potential's.
volume: 25.95 Å³/atom
r²SCAN+rVV10 gap: 1.156 eV
r²SCAN+rVV10 direct gap: 1.385 eV
net moment: 0.476 μB/atom
mean inverse hole mass: 0.61 per electron mass
mean inverse electron mass: 0.24 per electron mass

Polymorph F3 at 450 K: S18 100%. That is 1.0 effective orderings, and the weights are the potential's.
volume: 25.95 Å³/atom
r²SCAN+rVV10 gap: 1.156 eV, spread 0.001 (1.156)
r²SCAN+rVV10 direct gap: 1.385 eV, spread 0.001 (1.385)
net moment: 0.476 μB/atom
mean inverse hole mass: 0.61 per electron mass, spread 0.00 (0.61)
mean inverse electron mass: 0.24 per electron mass, spread 0.00 (0.24)

Polymorph F3 at 600 K: S18 100%. That is 1.0 effective orderings, and DFT moved under 0.05% of the weight.
volume: 25.95 Å³/atom, spread 0.00 (25.95)
r²SCAN+rVV10 gap: 1.156 eV, spread 0.006 (1.156)
r²SCAN+rVV10 direct gap: 1.385 eV, spread 0.007 (1.385)
net moment: 0.476 μB/atom
mean inverse hole mass: 0.61 per electron mass, spread 0.01 (0.61)
mean inverse electron mass: 0.24 per electron mass, spread 0.00 (0.24)

Polymorph F3 at 750 K: S18 100%. That is 1.0 effective orderings, and DFT moved 0.1% of the weight.
volume: 25.95 Å³/atom, spread 0.00 (25.95)
r²SCAN+rVV10 gap: 1.155 eV, spread 0.017 (1.156)
r²SCAN+rVV10 direct gap: 1.384 eV, spread 0.020 (1.385)
net moment: 0.476 μB/atom
mean inverse hole mass: 0.61 per electron mass, spread 0.02 (0.61)
mean inverse electron mass: 0.24 per electron mass, spread 0.01 (0.24)

Polymorph F3 at 900 K: S18 99%. That is 1.0 effective orderings, and DFT moved 0.3% of the weight.
volume: 25.95 Å³/atom, spread 0.00 (25.95)
r²SCAN+rVV10 gap: 1.153 eV, spread 0.035 (1.154)
r²SCAN+rVV10 direct gap: 1.381 eV, spread 0.040 (1.383)
net moment: 0.476 μB/atom
mean inverse hole mass: 0.61 per electron mass, spread 0.03 (0.61)
mean inverse electron mass: 0.24 per electron mass, spread 0.02 (0.24)

Polymorph F3 at 1050 K: S18 98%, F3-2 2.1%. That is 1.0 effective orderings, and DFT moved 0.8% of the weight.
volume: 25.95 Å³/atom, spread 0.00 (25.95)
r²SCAN+rVV10 gap: 1.148 eV, spread 0.057 (1.151)
r²SCAN+rVV10 direct gap: 1.375 eV, spread 0.066 (1.379)
net moment: 0.476 μB/atom
mean inverse hole mass: 0.60 per electron mass, spread 0.05 (0.60)
mean inverse electron mass: 0.23 per electron mass, spread 0.03 (0.24)

Polymorph F3 at 1200 K: S18 96%, F3-2 4.4%. That is 1.1 effective orderings, and DFT moved 1.4% of the weight.
volume: 25.95 Å³/atom, spread 0.00 (25.95)
r²SCAN+rVV10 gap: 1.138 eV, spread 0.082 (1.144)
r²SCAN+rVV10 direct gap: 1.365 eV, spread 0.095 (1.371)
net moment: 0.476 μB/atom
mean inverse hole mass: 0.59 per electron mass, spread 0.08 (0.60)
mean inverse electron mass: 0.23 per electron mass, spread 0.04 (0.23)

Polymorph F3 at 1500 K: S18 87%, F3-2 13%. That is 1.3 effective orderings, and DFT moved 3.1% of the weight.
volume: 25.95 Å³/atom, spread 0.01 (25.95)
r²SCAN+rVV10 gap: 1.105 eV, spread 0.133 (1.118)
r²SCAN+rVV10 direct gap: 1.327 eV, spread 0.153 (1.341)
net moment: 0.476 μB/atom
mean inverse hole mass: 0.56 per electron mass, spread 0.13 (0.57)
mean inverse electron mass: 0.21 per electron mass, spread 0.07 (0.22)

Polymorph F3 at 1800 K: S18 76%, F3-2 24%. That is 1.6 effective orderings, and DFT moved 4.6% of the weight.
volume: 25.96 Å³/atom, spread 0.01 (25.96)
r²SCAN+rVV10 gap: 1.058 eV, spread 0.172 (1.077)
r²SCAN+rVV10 direct gap: 1.272 eV, spread 0.198 (1.294)
net moment: 0.476 μB/atom
mean inverse hole mass: 0.52 per electron mass, spread 0.16 (0.53)
mean inverse electron mass: 0.19 per electron mass, spread 0.09 (0.20)

Polymorph S27, which is taken as one ordered structure:
volume: 25.77 Å³/atom
r²SCAN+rVV10 gap: 1.221 eV
r²SCAN+rVV10 direct gap: 1.389 eV
net moment: 0.476 μB/atom
mean inverse hole mass: 0.18 per electron mass
mean inverse electron mass: 0.15 per electron mass

Polymorph S72, which is taken as one ordered structure:
volume: 26.27 Å³/atom
r²SCAN+rVV10 gap: 1.205 eV
r²SCAN+rVV10 direct gap: 1.414 eV
net moment: 0.476 μB/atom
mean inverse hole mass: 0.21 per electron mass
mean inverse electron mass: 0.18 per electron mass

Polymorph S212, which is taken as one ordered structure:
volume: 27.81 Å³/atom
r²SCAN+rVV10 gap: 1.539 eV
r²SCAN+rVV10 direct gap: 1.741 eV
net moment: 0.476 μB/atom
mean inverse hole mass: 0.48 per electron mass
mean inverse electron mass: 0.17 per electron mass

Polymorph S111, which is taken as one ordered structure:
volume: 25.76 Å³/atom
r²SCAN+rVV10 gap: 1.193 eV
r²SCAN+rVV10 direct gap: 1.357 eV
net moment: 0.476 μB/atom
mean inverse hole mass: 0.09 per electron mass
mean inverse electron mass: 0.09 per electron mass

Polymorph S100, which is taken as one ordered structure:
volume: 25.92 Å³/atom
r²SCAN+rVV10 gap: 0.912 eV
r²SCAN+rVV10 direct gap: 1.176 eV
net moment: 0.476 μB/atom
mean inverse hole mass: 0.46 per electron mass
mean inverse electron mass: 0.16 per electron mass

Polymorph S270, which is taken as one ordered structure:
volume: 27.31 Å³/atom
r²SCAN+rVV10 gap: 1.525 eV
r²SCAN+rVV10 direct gap: 1.771 eV
net moment: 0.476 μB/atom
mean inverse hole mass: 0.58 per electron mass
mean inverse electron mass: 0.07 per electron mass

Polymorph S439, which is taken as one ordered structure:
volume: 25.93 Å³/atom
r²SCAN+rVV10 gap: 1.162 eV
r²SCAN+rVV10 direct gap: 1.389 eV
net moment: 0.476 μB/atom
mean inverse hole mass: 0.33 per electron mass
mean inverse electron mass: 0.15 per electron mass

Polymorph S271, which is taken as one ordered structure:
volume: 28.19 Å³/atom
r²SCAN+rVV10 gap: 1.619 eV
r²SCAN+rVV10 direct gap: 1.903 eV
net moment: 0.476 μB/atom
mean inverse hole mass: 0.58 per electron mass
mean inverse electron mass: 0.10 per electron mass

Polymorph S184, which is taken as one ordered structure:
volume: 27.72 Å³/atom
r²SCAN+rVV10 gap: 0.914 eV
r²SCAN+rVV10 direct gap: 1.317 eV
net moment: 0.476 μB/atom
mean inverse hole mass: 0.47 per electron mass
mean inverse electron mass: 0.17 per electron mass

Polymorph S327, which is taken as one ordered structure:
volume: 28.35 Å³/atom
r²SCAN+rVV10 gap: 1.608 eV
r²SCAN+rVV10 direct gap: 1.911 eV
net moment: 0.476 μB/atom
mean inverse hole mass: 0.52 per electron mass
mean inverse electron mass: 0.16 per electron mass

Polymorph S481, which is taken as one ordered structure:
volume: 27.80 Å³/atom
r²SCAN+rVV10 gap: 1.346 eV
r²SCAN+rVV10 direct gap: 1.627 eV
net moment: 0.476 μB/atom
mean inverse hole mass: 0.65 per electron mass
mean inverse electron mass: 0.10 per electron mass

Polymorph S1226, which is taken as one ordered structure:
volume: 30.54 Å³/atom
r²SCAN+rVV10 gap: 1.262 eV
r²SCAN+rVV10 direct gap: 1.450 eV
net moment: 0.476 μB/atom
mean inverse hole mass: 0.74 per electron mass
mean inverse electron mass: 0.06 per electron mass

Polymorph S1407, which is taken as one ordered structure:
volume: 31.22 Å³/atom
r²SCAN+rVV10 gap: 1.347 eV
r²SCAN+rVV10 direct gap: 1.621 eV
net moment: 0.476 μB/atom
mean inverse hole mass: 0.52 per electron mass
mean inverse electron mass: 0.07 per electron mass

Polymorph S1497, which is taken as one ordered structure:
volume: 30.83 Å³/atom
r²SCAN+rVV10 gap: 1.640 eV
r²SCAN+rVV10 direct gap: 1.868 eV
net moment: 0.476 μB/atom
mean inverse hole mass: 0.60 per electron mass
mean inverse electron mass: 0.06 per electron mass

The average r²SCAN+rVV10 gap of polymorph F1 at 900 K, as each ordering's share times its value:
F1-1: 0.8639 × 1.244 = 1.0743
F1-3: 0.1361 × 1.079 = 0.1469
The sum is 1.2211 over shares of 1.0000, which gives 1.221 eV.

The average r²SCAN+rVV10 gap of polymorph F2 at 900 K, as each ordering's share times its value:
F2-1: 0.8916 × 1.194 = 1.0641
F2-2: 0.1084 × 1.097 = 0.1189
The sum is 1.1831 over shares of 1.0000, which gives 1.183 eV.

The average r²SCAN+rVV10 gap of polymorph F3 at 900 K, as each ordering's share times its value:
S18: 0.9924 × 1.156 = 1.1473
F3-2: 0.0076 × 0.756 = 0.0057
The sum is 1.1530 over shares of 1.0000, which gives 1.153 eV.

The mean density of states of polymorph F1 at 300 K, per eV and atom, every 0.2 eV from -8 eV, with each ordering's valence top or Fermi level at 0:
0.00 0.00 0.00 0.00 0.00 0.00 0.21 0.25 0.01 0.00 0.00 0.00 0.00 0.00 0.06 0.75 1.01 0.53 0.04 0.20 0.31 0.46 0.80 0.62 0.53 0.76 0.86 0.93 0.78 0.90 0.89 0.92 1.18 1.33 1.26 1.38 1.42 1.52 1.37 0.79 0.28 0.01 0.00 0.00 0.00 0.01 0.31 0.90 0.21 0.07 0.36 0.52 0.46 0.04 0.00 0.00 0.00 0.00 0.00 0.00 0.00 0.00 0.00 0.00 0.00 0.00 0.00 0.00 0.04 0.28 0.50 0.69 0.37 0.07 0.18 0.20 0.21 0.37 0.53 0.58 0.73 0.70 0.83 0.85

The mean density of states of polymorph F1 at 900 K, per eV and atom, every 0.2 eV from -8 eV, with each ordering's valence top or Fermi level at 0:
0.00 0.00 0.00 0.00 0.01 0.05 0.18 0.22 0.01 0.00 0.00 0.00 0.00 0.00 0.09 0.77 1.01 0.49 0.05 0.22 0.38 0.53 0.72 0.56 0.56 0.79 0.87 0.92 0.81 0.91 0.91 0.95 1.18 1.32 1.25 1.37 1.41 1.50 1.33 0.74 0.27 0.01 0.00 0.00 0.00 0.03 0.34 0.85 0.21 0.10 0.39 0.51 0.40 0.03 0.00 0.00 0.00 0.00 0.00 0.00 0.00 0.00 0.00 0.00 0.00 0.00 0.00 0.02 0.09 0.32 0.51

The mean density of states of polymorph F2 at 300 K, per eV and atom, every 0.2 eV from -8 eV, with each ordering's valence top or Fermi level at 0:
0.00 0.00 0.00 0.00 0.00 0.02 0.33 0.13 0.00 0.00 0.00 0.00 0.00 0.00 0.18 0.91 0.99 0.29 0.06 0.24 0.33 0.55 0.86 0.49 0.58 0.82 0.92 0.85 0.82 0.88 0.87 1.00 1.19 1.36 1.36 1.39 1.44 1.44 1.25 0.66 0.16 0.00 0.00 0.00 0.00 0.02 0.53 0.80 0.08 0.13 0.39 0.57 0.32 0.01 0.00 0.00 0.00 0.00 0.00 0.00 0.00 0.00 0.00 0.00 0.00 0.00 0.00 0.00 0.08 0.35 0.58 0.66 0.24 0.09 0.19 0.16 0.22 0.44 0.51 0.60 0.76 0.79 0.74 0.70

The mean density of states of polymorph F2 at 900 K, per eV and atom, every 0.2 eV from -8 eV, with each ordering's valence top or Fermi level at 0:
0.00 0.00 0.00 0.00 0.00 0.04 0.32 0.12 0.00 0.00 0.00 0.00 0.00 0.00 0.19 0.91 0.99 0.29 0.06 0.25 0.35 0.58 0.83 0.47 0.59 0.83 0.92 0.84 0.83 0.89 0.88 1.01 1.19 1.35 1.35 1.39 1.43 1.44 1.25 0.64 0.16 0.00 0.00 0.00 0.00 0.03 0.54 0.78 0.09 0.15 0.40 0.56 0.31 0.01 0.00 0.00 0.00 0.00 0.00 0.00 0.00 0.00 0.00 0.00 0.00 0.00 0.00 0.01 0.10 0.36 0.58 0.64 0.22 0.09 0.19 0.16 0.22 0.44 0.51 0.60 0.76 0.79 0.74

The mean density of states of polymorph F3 at 300 K, per eV and atom, every 0.2 eV from -8 eV, with each ordering's valence top or Fermi level at 0:
0.00 0.00 0.00 0.00 0.00 0.04 0.36 0.08 0.00 0.00 0.00 0.00 0.00 0.01 0.32 0.95 0.93 0.17 0.10 0.26 0.36 0.57 0.77 0.57 0.63 0.85 0.86 0.84 0.84 0.92 0.85 1.00 1.25 1.38 1.37 1.50 1.41 1.42 1.11 0.57 0.09 0.00 0.00 0.00 0.00 0.06 0.69 0.64 0.05 0.20 0.46 0.52 0.22 0.01 0.00 0.00 0.00 0.00 0.00 0.00 0.00 0.00 0.00 0.00 0.00 0.00 0.00 0.03 0.15 0.42 0.55

The mean density of states of polymorph F3 at 900 K, per eV and atom, every 0.2 eV from -8 eV, with each ordering's valence top or Fermi level at 0:
0.00 0.00 0.00 0.00 0.00 0.04 0.35 0.08 0.00 0.00 0.00 0.00 0.00 0.01 0.32 0.95 0.93 0.17 0.10 0.26 0.36 0.57 0.77 0.57 0.64 0.86 0.86 0.84 0.85 0.92 0.85 1.00 1.25 1.38 1.37 1.50 1.41 1.41 1.11 0.57 0.09 0.00 0.00 0.00 0.00 0.06 0.69 0.64 0.05 0.20 0.46 0.52 0.22 0.01 0.00 0.00 0.00 0.00 0.00 0.00 0.00 0.00 0.00 0.00 0.00 0.00 0.00 0.03 0.15 0.42 0.55

